# The orderings of Y12ZnSn4 on framework F2

Y12ZnSn4 is treated as an alloy, with no charges. This lists ways in which its elements can be arranged on one framework, each relaxed, atoms and cell together. These energies come from a learned interatomic potential, not from DFT, and are for static structures at zero pressure.

Framework F2 was taken from state S8. In its cell of 34 atoms, Zn and Y share sites, which gives 325 arrangements. With the shared sites taken as alike it has space group Cm, and 2 symmetry operations map the cell on itself. Symmetry leaves 225 distinct ones, and all were relaxed. In 169 the atoms left the framework as they relaxed.

The mean cell, in Å and degrees: a 9.288, b 11.304, c 11.266, α 80.1, β 114.2, γ 114.2
Its other atoms, in fractional coordinates:
Sn 0.852 0.707 0.495
Sn 0.350 0.006 0.194
Sn 0.647 0.006 0.787
Sn 0.147 0.303 0.490
Sn 0.647 0.302 0.492
Sn 0.146 0.004 0.787
Sn 0.851 0.010 0.193
Sn 0.350 0.708 0.492
The shared sites:
1 0.819 0.651 0.987
2 0.165 0.491 0.842
3 0.498 0.003 0.490
4 0.989 0.003 0.489
5 0.254 0.812 0.689
6 0.745 0.811 0.684
7 0.250 0.198 0.296
8 0.749 0.201 0.300
9 0.439 0.199 0.680
10 0.941 0.194 0.687
11 0.541 0.805 0.288
12 0.076 0.508 0.250
13 0.015 0.505 0.523
14 0.485 0.507 0.463
15 0.984 0.975 0.994
16 0.513 0.036 0.990
17 0.319 0.506 0.126
18 0.679 0.365 0.993
19 0.927 0.247 0.990
20 0.425 0.506 0.736
21 0.685 0.508 0.252
22 0.184 0.765 0.992
23 0.310 0.245 0.989
24 0.814 0.505 0.735
25 0.051 0.804 0.298
26 0.575 0.767 0.994

Each line gives the elements on the shared sites in that order, the space group before relaxing if it isn't P1, the number of arrangements that symmetry makes the same as this one, the relaxed volume in Å³/atom, and the energy in meV per atom above the lowest state of Y12ZnSn4 that the search found. These are the 100 lowest of the 225, in no order.

Y Zn Y Y Y Y Y Y Y Y Y Y Y Y Y Zn Y Y Y Y Y Y Y Y Y Y, Cm, ×1, 28.91, +79.0, left the framework
Y Y Y Y Y Y Y Y Y Y Y Zn Y Zn Y Y Y Y Y Y Y Y Y Y Y Y, ×2, 28.90, +83.5, left the framework
Y Y Y Y Y Y Y Y Y Y Y Y Y Y Y Y Y Y Zn Zn Y Y Y Y Y Y, ×2, 28.91, +19.6, left the framework
Y Zn Y Y Y Y Y Y Y Y Y Y Y Y Y Y Y Y Zn Y Y Y Y Y Y Y, ×2, 28.86, +15.1, left the framework
Y Y Y Y Y Y Y Zn Y Y Y Zn Y Y Y Y Y Y Y Y Y Y Y Y Y Y, ×2, 29.00, +46.6, left the framework
Y Y Y Y Y Y Y Y Y Y Y Zn Y Y Y Y Y Y Y Y Zn Y Y Y Y Y, Cm, ×1, 28.86, +67.4, left the framework
Y Y Y Y Y Zn Y Y Zn Y Y Y Y Y Y Y Y Y Y Y Y Y Y Y Y Y, Cm, ×1, 28.78, +56.6, left the framework
Y Y Y Y Y Y Y Y Y Y Y Y Y Y Y Y Y Y Zn Y Y Y Zn Y Y Y, Cm, ×1, 29.00, +46.6, left the framework
Y Y Y Y Y Y Y Y Y Y Y Y Y Y Zn Y Zn Y Y Y Y Y Y Y Y Y, Cm, ×1, 28.91, +79.1
Y Y Y Y Y Y Y Y Y Y Y Zn Y Y Y Y Y Y Zn Y Y Y Y Y Y Y, ×2, 28.90, +19.6, left the framework
Zn Y Y Y Y Y Y Y Y Y Y Y Zn Y Y Y Y Y Y Y Y Y Y Y Y Y, Cm, ×1, 28.91, +79.0
Zn Y Y Y Y Zn Y Y Y Y Y Y Y Y Y Y Y Y Y Y Y Y Y Y Y Y, Cm, ×1, 28.38, +84.4, left the framework
Zn Y Y Y Y Y Y Y Y Y Y Y Y Y Zn Y Y Y Y Y Y Y Y Y Y Y, Cm, ×1, 28.75, +85.4
Zn Zn Y Y Y Y Y Y Y Y Y Y Y Y Y Y Y Y Y Y Y Y Y Y Y Y, Cm, ×1, 28.66, +9.7
Y Y Y Y Y Y Y Y Zn Y Zn Y Y Y Y Y Y Y Y Y Y Y Y Y Y Y, Cm, ×1, 28.78, +78.2, left the framework
Y Y Y Y Y Y Y Y Y Y Zn Y Y Y Y Y Zn Y Y Y Y Y Y Y Y Y, ×1, 28.67, +32.8, left the framework
Y Y Y Y Y Y Y Y Y Y Y Y Y Y Y Y Y Y Y Y Y Zn Y Y Y Zn, Cm, ×1, 29.00, +46.6, left the framework
Y Zn Y Y Y Y Y Y Y Y Y Y Y Y Y Y Zn Y Y Y Y Y Y Y Y Y, Cm, ×1, 28.60, +33.7
Y Y Y Y Y Y Y Y Y Zn Y Y Y Y Y Y Y Y Zn Y Y Y Y Y Y Y, ×2, 29.00, +46.6, left the framework
Y Y Y Y Y Y Y Y Y Y Y Zn Y Y Y Y Zn Y Y Y Y Y Y Y Y Y, ×2, 28.80, +67.1
Y Y Y Y Y Y Y Y Zn Y Y Zn Y Y Y Y Y Y Y Y Y Y Y Y Y Y, ×2, 28.90, +34.5, left the framework
Y Y Y Y Y Y Zn Y Y Y Y Y Y Y Y Y Y Y Y Y Y Zn Y Y Y Y, ×2, 28.90, +34.5, left the framework
Zn Y Y Y Y Y Y Y Y Y Y Zn Y Y Y Y Y Y Y Y Y Y Y Y Y Y, ×2, 28.86, +15.0, left the framework
Y Zn Y Y Y Y Y Y Y Zn Y Y Y Y Y Y Y Y Y Y Y Y Y Y Y Y, Cm, ×1, 28.38, +84.4, left the framework
Y Y Y Y Y Y Y Y Y Y Y Y Y Y Y Y Zn Y Zn Y Y Y Y Y Y Y, ×2, 28.86, +15.0, left the framework
Y Y Y Y Y Y Y Y Zn Y Y Y Y Y Y Y Y Y Zn Y Y Y Y Y Y Y, ×2, 28.90, +34.5, left the framework
Y Y Y Y Y Zn Y Y Y Y Y Zn Y Y Y Y Y Y Y Y Y Y Y Y Y Y, ×2, 28.90, +34.5, left the framework
Y Y Y Y Y Y Y Y Y Y Y Y Y Y Y Y Y Y Y Y Y Zn Y Y Zn Y, ×2, 28.90, +34.5, left the framework
Y Y Y Y Y Y Y Y Y Y Y Y Y Y Y Y Y Zn Y Y Y Zn Y Y Y Y, ×2, 28.77, +40.3, left the framework
Zn Y Y Y Y Y Y Y Y Y Y Y Y Y Y Y Y Y Zn Y Y Y Y Y Y Y, ×2, 28.77, +40.3, left the framework
Y Y Y Y Y Y Y Y Y Y Y Y Y Y Y Zn Zn Y Y Y Y Y Y Y Y Y, Cm, ×1, 28.91, +79.0
Y Y Y Y Y Y Y Y Y Y Y Y Y Zn Y Y Zn Y Y Y Y Y Y Y Y Y, Cm, ×1, 28.75, +85.4
Y Y Y Y Y Y Y Y Y Y Zn Y Zn Y Y Y Y Y Y Y Y Y Y Y Y Y, ×1, 28.83, +40.7, left the framework
Zn Y Y Y Y Y Y Zn Y Y Y Y Y Y Y Y Y Y Y Y Y Y Y Y Y Y, Cm, ×1, 28.90, +33.7, left the framework
Y Y Y Y Y Zn Y Y Y Y Zn Y Y Y Y Y Y Y Y Y Y Y Y Y Y Y, Cm, ×1, 29.04, +82.4, left the framework
Y Y Y Y Y Y Y Y Y Y Zn Y Y Y Zn Y Y Y Y Y Y Y Y Y Y Y, ×1, 28.67, +10.2, left the framework
Zn Y Y Y Y Y Y Y Y Y Y Y Y Zn Y Y Y Y Y Y Y Y Y Y Y Y, Cm, ×1, 28.91, +79.0
Y Y Y Y Y Y Y Zn Zn Y Y Y Y Y Y Y Y Y Y Y Y Y Y Y Y Y, Cm, ×1, 28.78, +56.6, left the framework
Y Zn Y Y Y Y Y Y Y Y Y Y Zn Y Y Y Y Y Y Y Y Y Y Y Y Y, Cm, ×1, 28.75, +85.4
Y Zn Y Y Y Y Y Y Y Y Y Y Y Y Zn Y Y Y Y Y Y Y Y Y Y Y, Cm, ×1, 28.91, +79.0
Y Y Y Y Y Y Y Y Y Y Y Y Y Y Y Y Y Y Y Y Y Zn Y Zn Y Y, ×2, 28.90, +19.6, left the framework
Y Y Y Y Y Y Y Y Y Y Y Zn Y Y Y Y Y Y Y Y Y Y Zn Y Y Y, ×2, 28.91, +19.6, left the framework
Y Zn Y Y Y Y Y Y Y Y Zn Y Y Y Y Y Y Y Y Y Y Y Y Y Y Y, Cm, ×1, 28.90, +33.7, left the framework
Zn Y Y Y Y Y Y Y Y Y Y Y Y Y Y Y Zn Y Y Y Y Y Y Y Y Y, Cm, ×1, 28.64, +9.7
Y Y Y Y Zn Y Y Y Y Y Y Y Y Y Y Y Y Y Y Y Y Y Y Y Zn Y, ×1, 28.82, +60.0, left the framework
Y Y Y Y Y Y Y Y Y Y Y Y Y Y Y Zn Y Y Zn Y Y Y Y Y Y Y, ×2, 28.90, +83.5, left the framework
Y Y Y Y Y Y Y Y Y Y Y Y Y Zn Y Y Y Y Zn Y Y Y Y Y Y Y, ×2, 28.90, +86.7, left the framework
Y Y Y Y Y Y Y Y Y Y Y Y Y Y Y Y Y Zn Y Y Y Y Y Zn Y Y, ×2, 28.86, +15.0, left the framework
Y Y Y Y Zn Y Y Y Y Y Y Y Y Y Y Y Y Y Y Y Y Y Y Zn Y Y, ×2, 28.90, +34.5, left the framework
Y Y Y Y Y Y Y Y Y Y Zn Zn Y Y Y Y Y Y Y Y Y Y Y Y Y Y, ×2, 28.90, +34.5, left the framework
Y Y Y Y Y Y Y Zn Y Y Y Y Y Y Y Y Y Y Zn Y Y Y Y Y Y Y, ×2, 28.89, +34.5, left the framework
Y Y Y Y Y Y Y Y Y Y Y Y Y Y Y Y Y Y Y Y Y Y Y Zn Zn Y, ×2, 28.69, +34.1, left the framework
Y Y Y Y Y Y Y Y Y Y Y Zn Y Y Y Y Y Y Y Zn Y Y Y Y Y Y, ×2, 28.84, +29.0, left the framework
Y Zn Y Y Y Y Y Y Y Y Y Zn Y Y Y Y Y Y Y Y Y Y Y Y Y Y, ×2, 28.72, +33.4, left the framework
Y Y Y Y Y Y Zn Y Y Zn Y Y Y Y Y Y Y Y Y Y Y Y Y Y Y Y, ×1, 28.78, +56.6, left the framework
Zn Y Y Y Y Y Y Y Y Y Y Y Y Y Y Y Y Y Y Y Y Y Y Zn Y Y, ×2, 28.86, +15.1, left the framework
Y Y Y Y Y Y Y Y Y Y Y Y Y Y Y Y Zn Y Y Y Y Y Y Zn Y Y, ×2, 28.72, +33.4, left the framework
Y Y Y Y Y Y Y Y Zn Y Y Y Y Y Y Y Y Y Y Y Y Y Y Zn Y Y, ×2, 29.00, +46.6, left the framework
Zn Y Y Y Y Y Y Y Y Y Y Y Y Y Y Y Y Zn Y Y Y Y Y Y Y Y, Cm, ×1, 28.60, +33.7
Y Y Y Y Y Y Y Y Y Y Y Y Y Y Y Y Y Y Zn Y Y Zn Y Y Y Y, ×2, 28.92, +22.4, left the framework
Y Y Y Y Y Y Y Y Zn Y Y Y Y Y Y Y Y Zn Y Y Y Y Y Y Y Y, Cm, ×1, 28.38, +84.4, left the framework
Y Y Y Y Y Y Y Y Y Y Y Y Y Y Y Y Zn Zn Y Y Y Y Y Y Y Y, ×1, 28.64, +9.7
Zn Y Y Y Y Y Y Y Y Y Y Y Y Y Y Y Y Y Y Y Y Y Y Y Zn Y, Cm, ×1, 28.38, +84.4, left the framework
Y Y Y Y Y Y Y Zn Y Y Y Y Y Y Y Y Y Zn Y Y Y Y Y Y Y Y, Cm, ×1, 28.38, +84.4, left the framework
Y Y Y Y Y Y Y Y Y Y Y Y Y Zn Y Y Y Zn Y Y Y Y Y Y Y Y, Cm, ×1, 28.91, +79.0
Y Y Y Y Y Y Y Y Y Y Y Zn Y Y Y Y Y Y Y Y Y Y Y Y Y Zn, ×2, 28.91, +19.6, left the framework
Y Y Y Y Y Y Y Y Y Y Y Y Y Y Y Y Y Y Zn Y Y Y Y Zn Y Y, ×2, 28.90, +19.6, left the framework
Y Y Y Y Y Y Y Y Y Y Y Y Y Y Y Y Zn Y Y Y Y Zn Y Y Y Y, ×2, 28.86, +15.0, left the framework
Y Y Y Y Y Y Y Zn Y Y Y Y Y Y Y Y Y Y Y Y Y Y Y Zn Y Y, ×2, 28.90, +34.5, left the framework
Y Y Y Y Y Y Y Y Y Y Y Y Y Y Y Zn Y Zn Y Y Y Y Y Y Y Y, Cm, ×1, 28.75, +85.4
Zn Y Y Y Y Y Y Y Y Y Y Y Y Y Y Y Y Y Y Y Y Zn Y Y Y Y, ×2, 28.80, +67.1
Y Y Y Y Zn Y Y Y Y Y Y Y Y Y Y Y Y Y Zn Y Y Y Y Y Y Y, ×2, 28.90, +34.5, left the framework
Y Y Y Y Y Y Y Y Y Y Y Y Y Y Y Y Y Zn Zn Y Y Y Y Y Y Y, ×2, 28.80, +67.1
Y Y Y Y Y Y Zn Y Y Y Y Zn Y Y Y Y Y Y Y Y Y Y Y Y Y Y, ×2, 28.89, +34.5, left the framework
Y Y Y Y Y Zn Y Y Y Y Y Y Y Y Y Y Y Y Y Y Y Zn Y Y Y Y, ×2, 28.89, +34.5, left the framework
Y Y Y Y Y Y Y Y Y Y Y Y Y Y Zn Y Y Y Y Y Y Zn Y Y Y Y, ×2, 28.90, +83.5, left the framework
Y Y Y Y Y Y Y Y Y Y Y Y Y Y Y Y Y Y Y Zn Y Y Y Zn Y Y, Cm, ×1, 29.00, +46.6, left the framework
Y Zn Y Y Y Y Y Y Y Y Y Y Y Y Y Y Y Y Y Y Y Y Y Zn Y Y, ×2, 28.82, +73.3
Y Y Y Y Y Y Zn Y Y Y Y Y Y Y Y Y Y Y Zn Y Y Y Y Y Y Y, ×2, 29.00, +46.6, left the framework
Y Y Y Y Y Y Y Y Y Y Y Zn Y Y Y Y Y Zn Y Y Y Y Y Y Y Y, ×2, 28.86, +15.0, left the framework
Y Zn Y Y Zn Y Y Y Y Y Y Y Y Y Y Y Y Y Y Y Y Y Y Y Y Y, Cm, ×1, 28.38, +84.4, left the framework
Y Y Y Y Y Y Zn Zn Y Y Y Y Y Y Y Y Y Y Y Y Y Y Y Y Y Y, ×1, 28.73, +32.1, left the framework
Y Zn Y Y Y Y Y Y Y Y Y Y Y Y Y Y Y Zn Y Y Y Y Y Y Y Y, Cm, ×1, 28.65, +9.7
Y Y Y Y Y Y Y Y Y Y Zn Y Y Y Y Y Y Y Y Y Y Y Y Y Zn Y, ×1, 28.66, +32.7, left the framework
Y Y Y Y Y Y Y Y Y Zn Y Y Y Y Y Y Y Y Y Y Y Zn Y Y Y Y, ×2, 28.90, +34.5, left the framework
Y Y Y Y Y Y Y Y Y Y Y Y Y Y Y Y Y Y Zn Y Y Y Y Y Y Zn, ×2, 28.84, +29.1, left the framework
Y Y Y Y Y Y Y Y Y Y Y Zn Y Y Y Y Y Y Y Y Y Y Y Zn Y Y, ×2, 28.84, +29.1, left the framework
Y Y Y Y Zn Y Y Y Y Y Zn Y Y Y Y Y Y Y Y Y Y Y Y Y Y Y, ×1, 28.78, +56.6, left the framework
Y Y Y Y Y Y Y Y Y Zn Y Y Y Y Y Y Y Y Y Y Y Y Y Zn Y Y, ×2, 28.89, +34.5, left the framework
Y Y Y Y Y Y Y Y Y Y Y Zn Y Y Y Y Y Y Y Y Y Zn Y Y Y Y, ×2, 28.90, +19.6, left the framework
Y Y Y Y Y Y Y Y Y Y Y Y Zn Y Y Y Y Zn Y Y Y Y Y Y Y Y, Cm, ×1, 28.91, +79.0
Y Y Y Y Y Y Zn Y Y Y Y Y Y Y Y Y Zn Y Y Y Y Y Y Y Y Y, ×1, 28.39, +84.4, left the framework
Y Y Y Y Zn Zn Y Y Y Y Y Y Y Y Y Y Y Y Y Y Y Y Y Y Y Y, ×1, 28.77, +55.9, left the framework
Y Y Y Y Y Y Y Y Y Y Zn Y Y Y Y Y Y Y Y Y Y Zn Y Y Y Y, ×2, 29.05, +50.8, left the framework
Y Y Y Y Zn Y Y Y Y Zn Y Y Y Y Y Y Y Y Y Y Y Y Y Y Y Y, ×1, 28.78, +56.6, left the framework
Y Y Y Y Y Y Y Y Y Y Y Y Y Y Zn Y Y Y Y Y Y Y Y Zn Y Y, ×2, 28.91, +86.7, left the framework
Y Y Y Y Y Y Y Y Y Y Y Y Y Y Y Y Y Y Y Zn Y Zn Y Y Y Y, ×2, 28.91, +19.6, left the framework
Y Zn Y Y Y Y Y Y Y Y Y Y Y Y Y Y Y Y Y Y Y Zn Y Y Y Y, ×2, 28.86, +15.0, left the framework
Y Y Y Y Y Zn Y Y Y Y Y Y Y Y Y Y Y Y Y Y Y Y Y Zn Y Y, ×2, 29.00, +46.6, left the framework
Y Y Y Y Y Y Y Y Y Y Y Y Zn Y Y Y Y Y Y Y Y Y Y Zn Y Y, ×2, 28.90, +83.5, left the framework

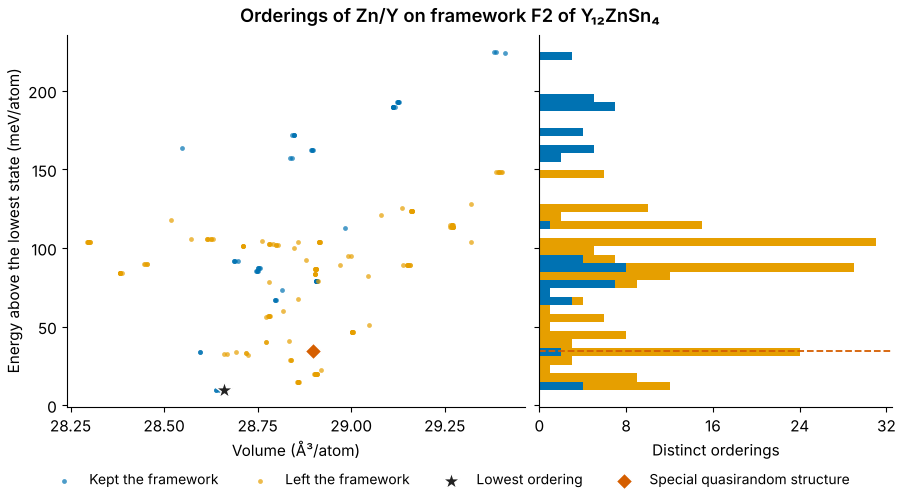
The 225 distinct orderings of Zn/Y in the 34-atom cell of framework F2 lie from +9.7 to +224.9 meV/atom once relaxed. The special quasirandom structure lies at +34.5. The mean over all arrangements is +83.4. In 169 the atoms left the framework.
